# Thermoelectric transport: KEr3Te3Br18Cl4, polymorph F3

The bands are VASP's, in r²SCAN, with a Hubbard U where the polymorph has one.

The nominal charges in KEr3Te3Br18Cl4 are K +1, Er +3, Te +4, Br -1 and Cl -1.

## Thermoelectric transport in KEr3Te3Br18Cl4 (F3)

The values are those of one ordering, F3-1, which stands for 67% of the polymorph at 300 K. The other orderings are left out, and so is the scattering by disorder. The bands, and any rates of scattering, are those of the calculation of the carriers.

### From the bands alone

The Seebeck coefficient S is the mean entropy that a carrier takes with it, over its charge. It depends on how the time between collisions changes with energy, and not on its size, so with few carriers, all of one kind, the bands nearly settle it. Rigid bands are filled to each doping. Two simple models show how much it hangs on the scattering: one time for all carriers, and a rate in proportion to the density of states, as sound waves give. σ/τ is the conductivity for each second of that one time. A mean S is tr(σS)/tr σ, in which each direction counts by its conductivity, so off-diagonal terms can put it outside the three entries shown. The second model's rate can turn the sign of S, which is that model's doing and no prediction. Where heat excites about as many carriers as the doping gives, electrons and holes cancel in S, which then hangs on the gap and on the ratio of their times.

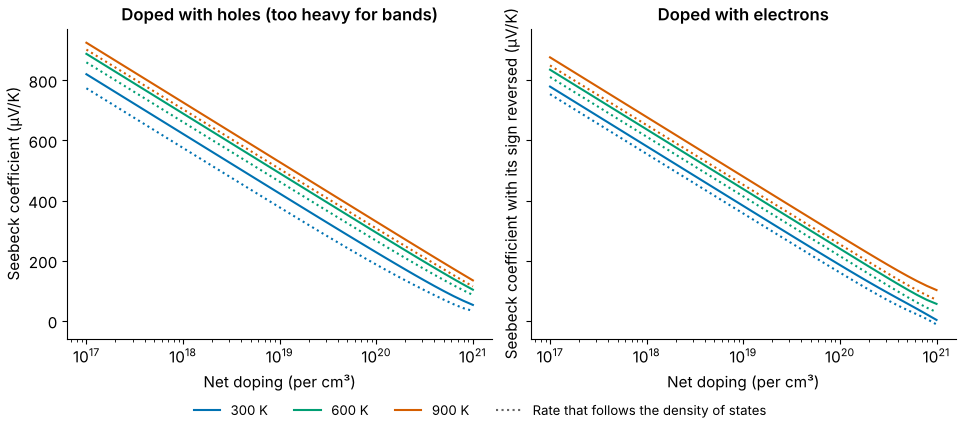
The Seebeck coefficient of KEr3Te3Br18Cl4 (F3) from its bands alone, for grains side by side. Solid lines give every carrier the same time between collisions, and dotted ones a rate of scattering in proportion to the density of states. Where the carriers are too heavy for bands, the values are only formal.

With holes, which are too heavy for band transport, so that these are formal values, BoltzTraP2's sums give the following, with S in μV/K:

| T (K) | Net doping per cm³ | Fermi level into the band (eV) | S xx | S yy | S zz | Mean S | Mean S in the second model | σ/τ (S/(m s)) |
| --- | --- | --- | --- | --- | --- | --- | --- | --- |
| 300 | 10¹⁷ | −0.194 | +827 | +803 | +820 | +820 | +773 | 7.80×10¹⁴ |
| 300 | 3×10¹⁷ | −0.165 | +733 | +709 | +726 | +725 | +678 | 2.34×10¹⁵ |
| 300 | 10¹⁸ | −0.134 | +629 | +605 | +622 | +621 | +575 | 7.79×10¹⁵ |
| 300 | 3×10¹⁸ | −0.106 | +534 | +510 | +528 | +527 | +480 | 2.33×10¹⁶ |
| 300 | 10¹⁹ | −0.074 | +431 | +407 | +425 | +423 | +377 | 7.74×10¹⁶ |
| 300 | 3×10¹⁹ | −0.045 | +336 | +313 | +332 | +329 | +285 | 2.29×10¹⁷ |
| 300 | 10²⁰ | −0.011 | +233 | +211 | +236 | +228 | +187 | 7.27×10¹⁷ |
| 300 | 3×10²⁰ | +0.026 | +138 | +123 | +163 | +138 | +105 | 1.91×10¹⁸ |
| 300 | 10²¹ | +0.086 | +44 | +39 | +103 | +53 | +33 | 4.23×10¹⁸ |
| 600 | 10¹⁷ | −0.444 | +881 | +876 | +933 | +888 | +859 | 4.74×10¹⁴ |
| 600 | 3×10¹⁷ | −0.387 | +786 | +782 | +839 | +793 | +765 | 1.42×10¹⁵ |
| 600 | 10¹⁸ | −0.325 | +682 | +678 | +735 | +689 | +661 | 4.73×10¹⁵ |
| 600 | 3×10¹⁸ | −0.268 | +588 | +583 | +641 | +594 | +566 | 1.42×10¹⁶ |
| 600 | 10¹⁹ | −0.206 | +484 | +480 | +537 | +491 | +463 | 4.72×10¹⁶ |
| 600 | 3×10¹⁹ | −0.148 | +389 | +385 | +443 | +396 | +368 | 1.40×10¹⁷ |
| 600 | 10²⁰ | −0.084 | +285 | +282 | +342 | +293 | +266 | 4.55×10¹⁷ |
| 600 | 3×10²⁰ | −0.020 | +190 | +191 | +253 | +200 | +176 | 1.26×10¹⁸ |
| 600 | 10²¹ | +0.064 | +87 | +101 | +162 | +103 | +86 | 3.29×10¹⁸ |
| 900 | 10¹⁷ | −0.712 | +910 | +925 | +977 | +924 | +902 | 3.37×10¹⁴ |
| 900 | 3×10¹⁷ | −0.627 | +816 | +831 | +882 | +830 | +807 | 1.01×10¹⁵ |
| 900 | 10¹⁸ | −0.534 | +712 | +727 | +778 | +726 | +703 | 3.36×10¹⁵ |
| 900 | 3×10¹⁸ | −0.448 | +617 | +632 | +684 | +632 | +609 | 1.01×10¹⁶ |
| 900 | 10¹⁹ | −0.355 | +514 | +529 | +580 | +528 | +505 | 3.36×10¹⁶ |
| 900 | 3×10¹⁹ | −0.269 | +419 | +434 | +485 | +433 | +410 | 1.00×10¹⁷ |
| 900 | 10²⁰ | −0.174 | +315 | +331 | +382 | +330 | +307 | 3.27×10¹⁷ |
| 900 | 3×10²⁰ | −0.083 | +220 | +239 | +289 | +236 | +214 | 9.31×10¹⁷ |
| 900 | 10²¹ | +0.031 | +114 | +145 | +188 | +135 | +114 | 2.60×10¹⁸ |

With four different tenths of the k-points left out of the fit, the mean S at 300 K and 10¹⁹ holes per cm³ is +423.5, +423.2, +422.7 and +422.8.

With electrons, BoltzTraP2's sums give the following, with S in μV/K:

| T (K) | Net doping per cm³ | Fermi level into the band (eV) | S xx | S yy | S zz | Mean S | Mean S in the second model | σ/τ (S/(m s)) |
| --- | --- | --- | --- | --- | --- | --- | --- | --- |
| 300 | 10¹⁷ | −0.185 | −764 | −788 | −1053 | −779 | −753 | 1.44×10¹⁵ |
| 300 | 3×10¹⁷ | −0.156 | −670 | −693 | −995 | −684 | −659 | 4.32×10¹⁵ |
| 300 | 10¹⁸ | −0.125 | −566 | −590 | −908 | −580 | −555 | 1.44×10¹⁶ |
| 300 | 3×10¹⁸ | −0.096 | −471 | −495 | −820 | −486 | −460 | 4.31×10¹⁶ |
| 300 | 10¹⁹ | −0.065 | −368 | −391 | −723 | −382 | −357 | 1.43×10¹⁷ |
| 300 | 3×10¹⁹ | −0.034 | −273 | −297 | −641 | −288 | −263 | 4.24×10¹⁷ |
| 300 | 10²⁰ | +0.003 | −171 | −195 | −573 | −186 | −160 | 1.35×10¹⁸ |
| 300 | 3×10²⁰ | +0.050 | −82 | −104 | −525 | −96 | −72 | 3.54×10¹⁸ |
| 300 | 10²¹ | +0.141 | −13 | +7 | −363 | −3 | +12 | 6.48×10¹⁸ |
| 600 | 10¹⁷ | −0.415 | −830 | −832 | −1187 | −835 | −811 | 1.01×10¹⁵ |
| 600 | 3×10¹⁷ | −0.358 | −736 | −738 | −1093 | −740 | −716 | 3.04×10¹⁵ |
| 600 | 10¹⁸ | −0.296 | −632 | −634 | −989 | −636 | −612 | 1.01×10¹⁶ |
| 600 | 3×10¹⁸ | −0.239 | −538 | −539 | −894 | −542 | −517 | 3.04×10¹⁶ |
| 600 | 10¹⁹ | −0.177 | −434 | −435 | −790 | −438 | −414 | 1.01×10¹⁷ |
| 600 | 3×10¹⁹ | −0.118 | −340 | −340 | −693 | −343 | −319 | 2.99×10¹⁷ |
| 600 | 10²⁰ | −0.051 | −237 | −235 | −582 | −240 | −215 | 9.58×10¹⁷ |
| 600 | 3×10²⁰ | +0.019 | −148 | −136 | −467 | −146 | −121 | 2.55×10¹⁸ |
| 600 | 10²¹ | +0.128 | −83 | −14 | −296 | −56 | −29 | 5.49×10¹⁸ |
| 900 | 10¹⁷ | −0.665 | −891 | −854 | −1097 | −876 | −849 | 7.52×10¹⁴ |
| 900 | 3×10¹⁷ | −0.580 | −796 | −759 | −1003 | −781 | −754 | 2.26×10¹⁵ |
| 900 | 10¹⁸ | −0.487 | −693 | −656 | −899 | −678 | −651 | 7.52×10¹⁵ |
| 900 | 3×10¹⁸ | −0.401 | −598 | −561 | −804 | −583 | −556 | 2.25×10¹⁶ |
| 900 | 10¹⁹ | −0.308 | −494 | −457 | −700 | −479 | −452 | 7.49×10¹⁶ |
| 900 | 3×10¹⁹ | −0.221 | −400 | −362 | −604 | −385 | −358 | 2.23×10¹⁷ |
| 900 | 10²⁰ | −0.124 | −299 | −257 | −496 | −282 | −254 | 7.19×10¹⁷ |
| 900 | 3×10²⁰ | −0.027 | −212 | −158 | −390 | −190 | −161 | 1.97×10¹⁸ |
| 900 | 10²¹ | +0.106 | −143 | −43 | −247 | −102 | −70 | 4.91×10¹⁸ |

With four different tenths of the k-points left out of the fit, the mean S at 300 K and 10¹⁹ electrons per cm³ is −381.9, −382.1, −381.8 and −382.0.

### Limits

The error bar on a Seebeck coefficient from the bands alone is its largest change when a tenth of the k-points is left out of the fit. That covers the sampling alone, and not the functional or the model. Along (0.97, 0.23, 0.01) and [0 0 1] the electrons' mass is over 3, so their motion that way would be by hopping, and band transport's values along it aren't to be believed. Spin–orbit coupling is left out of F3-1, though heavy elements make up much of a band edge in the run that relaxed the cell, so that side's mass is uncertain. The 4f electrons are held in the core, so their levels and moments, which may trap or scatter carriers, are left out. No power factor is given for holes. The holes' conductivity mass is over 3 electron masses, so they would go only about an atomic spacing between collisions, and band transport doesn't describe them. No power factor is given for electrons. It would need the static permittivity and the elastic constants of this cell from DFT. The holes are so heavy that they may hop, and the Seebeck coefficient of a band then doesn't apply. The bands are taken as rigid, and as they are at 0 K. Whether the crystal can be doped so far, or survives these temperatures, isn't decided here.
